# Piezoelectricity, polarisation and second harmonics: K2Tl2Ag2Sn9Au3Cl27, polymorph S6

The nominal charges in K2Tl2Ag2Sn9Au3Cl27 are K +1, Tl +1, Ag +1, Sn +2, Au +1 and Cl -1.

## Strained cells

The point group 1 has no inversion centre, so a strain can polarise the crystal. The relaxed cell was strained in each of the six ways, in both senses, with the atoms held at their fractional places. Each cell gave its polarisation as a Berry phase, its stress and its forces, in r²SCAN+rVV10 in our DFT code, on a mesh of 3×3×3 k-points. Shears are engineering strains, and a positive stress is a tension. The phases are along the cell's three vectors, in cycles, and only their changes mean anything. For each cell our DFT code printed the axis, the mesh, and the electronic, ionic and total phases, and returned the stress in GPa, as xx, yy, zz, yz, xz and xy, and the forces in eV/Å:

```
strain xx +1%
b1 3×3×3 -0.67250155 234.88314851 234.21064696
b2 3×3×3 0.68555124 217.64197636 218.32752760
b3 3×3×3 -0.55304917 209.14708119 208.59403201
stress 0.6491 0.2745 0.2665 0.0002 0.0173 0.0147
Cl1 0.09674 0.01325 0.04940
Cl2 -0.01681 0.01808 0.01531
Cl3 0.01937 0.02079 -0.02627
Cl4 0.07149 0.04431 -0.03062
Cl5 -0.01106 -0.00115 0.01009
Cl6 -0.00561 0.02590 -0.01807
Cl7 -0.12927 -0.05945 -0.04569
Cl8 -0.03774 -0.01976 0.05538
Cl9 -0.09803 0.00625 -0.06595
Cl10 0.03359 -0.00936 0.05033
Cl11 -0.00641 -0.02901 0.00640
Cl12 0.12985 0.00003 -0.08280
Cl13 0.09644 0.02485 -0.08104
Cl14 -0.00124 0.00939 0.00660
Cl15 0.13120 -0.06492 0.01795
Cl16 0.05950 -0.05181 0.01832
Cl17 -0.04995 -0.03919 0.01254
Cl18 -0.00077 -0.00188 -0.01112
Cl19 0.00835 -0.01875 -0.00357
Cl20 -0.10583 0.04761 0.03491
Cl21 -0.02890 -0.02227 -0.01973
Cl22 -0.02421 -0.01632 0.01515
Cl23 -0.09335 -0.01751 -0.05264
Cl24 0.00669 -0.00335 -0.01623
Cl25 -0.01594 -0.02121 -0.00661
Cl26 0.00180 0.01343 0.01283
Cl27 0.03640 -0.03871 0.05079
K1 0.00408 -0.00248 0.00363
K2 -0.00844 -0.00633 -0.00082
Ag1 0.01497 0.03773 0.01553
Ag2 0.00354 0.00762 -0.01128
Sn1 -0.07808 -0.06545 -0.02349
Sn2 0.02534 0.06861 0.06201
Sn3 0.10200 -0.00398 0.00589
Sn4 -0.03962 -0.01017 0.05834
Sn5 -0.05975 0.09459 -0.03124
Sn6 -0.10291 -0.01067 0.00837
Sn7 0.02283 -0.05913 -0.00279
Sn8 0.08172 0.06973 0.04421
Sn9 -0.05926 0.02969 0.02644
Au1 0.07538 0.04084 -0.00252
Au2 0.02646 -0.01530 -0.01184
Au3 -0.06896 0.01708 -0.03539
Tl1 -0.00463 0.00243 0.00121
Tl2 -0.00099 -0.00409 -0.00191

strain xx -1%
b1 3×3×3 -0.66821651 234.88314851 234.21493200
b2 3×3×3 0.68925231 217.64197636 218.33122866
b3 3×3×3 -0.54834572 209.14708119 208.59873547
stress -0.7029 -0.2953 -0.2864 -0.0003 -0.0191 -0.0157
Cl1 -0.10623 -0.01399 -0.05579
Cl2 0.01808 -0.01862 -0.01627
Cl3 -0.02016 -0.02125 0.02607
Cl4 -0.07473 -0.04818 0.03259
Cl5 0.01060 0.00160 -0.01188
Cl6 0.00497 -0.02665 0.01855
Cl7 0.13740 0.06511 0.04981
Cl8 0.03828 0.02028 -0.05831
Cl9 0.10355 -0.00704 0.07282
Cl10 -0.03229 0.00930 -0.05130
Cl11 0.00722 0.03066 -0.00699
Cl12 -0.13803 0.00006 0.09100
Cl13 -0.10048 -0.02684 0.08767
Cl14 0.00159 -0.00926 -0.00691
Cl15 -0.14076 0.07192 -0.01967
Cl16 -0.06175 0.05606 -0.01997
Cl17 0.05179 0.04281 -0.01399
Cl18 -0.00013 0.00161 0.01099
Cl19 -0.00752 0.01968 0.00409
Cl20 0.11554 -0.05341 -0.03742
Cl21 0.02906 0.02314 0.02063
Cl22 0.02467 0.01737 -0.01557
Cl23 0.10182 0.02052 0.05761
Cl24 -0.00597 0.00340 0.01526
Cl25 0.01838 0.01928 0.00661
Cl26 -0.00229 -0.01487 -0.01253
Cl27 -0.03707 0.04035 -0.05359
K1 -0.00479 0.00299 -0.00370
K2 0.00805 0.00731 0.00146
Ag1 -0.01602 -0.03976 -0.01640
Ag2 -0.00501 -0.00800 0.01110
Sn1 0.08530 0.06993 0.02769
Sn2 -0.01858 -0.07620 -0.06903
Sn3 -0.10885 0.00451 -0.01019
Sn4 0.03656 0.01136 -0.07036
Sn5 0.06509 -0.10393 0.03277
Sn6 0.10653 0.01126 -0.00547
Sn7 -0.01473 0.06951 0.00264
Sn8 -0.08852 -0.07261 -0.04582
Sn9 0.05843 -0.03160 -0.03068
Au1 -0.08943 -0.04834 0.00434
Au2 -0.03580 0.02275 0.01809
Au3 0.08016 -0.02233 0.03910
Tl1 0.00479 -0.00335 -0.00060
Tl2 0.00128 0.00341 0.00159

strain yy +1%
b1 3×3×3 -0.67216943 234.88314851 234.21097908
b2 3×3×3 0.68787904 217.64197636 218.32985540
b3 3×3×3 -0.54863518 209.14708119 208.59844601
stress 0.2734 0.6966 0.2642 0.0370 -0.0059 -0.0141
Cl1 -0.00396 -0.01179 0.01678
Cl2 -0.01931 0.09513 0.04215
Cl3 0.01579 0.03108 -0.03056
Cl4 0.05042 0.05623 -0.02882
Cl5 -0.01411 0.00302 0.00978
Cl6 -0.04246 0.14283 -0.04068
Cl7 -0.04223 -0.02543 -0.02559
Cl8 -0.01234 -0.01729 0.01616
Cl9 -0.00686 0.00993 -0.00690
Cl10 0.01906 -0.00593 0.02168
Cl11 -0.02342 -0.18373 -0.01824
Cl12 0.01559 0.00822 -0.00489
Cl13 0.01935 -0.00664 -0.02076
Cl14 -0.00136 0.01962 0.04285
Cl15 0.05477 -0.03336 0.01117
Cl16 0.06337 -0.08055 0.02402
Cl17 -0.07652 -0.02730 -0.00674
Cl18 0.00385 -0.01635 -0.02943
Cl19 0.04386 -0.17980 -0.04462
Cl20 -0.04663 0.03659 0.02510
Cl21 -0.02622 -0.02892 -0.04458
Cl22 -0.02536 -0.09288 0.08566
Cl23 -0.01222 0.04442 -0.02774
Cl24 0.00588 0.05515 -0.00643
Cl25 0.01898 -0.09959 0.00465
Cl26 -0.02592 0.18324 0.04955
Cl27 0.00091 -0.03818 0.00426
K1 -0.01062 0.00014 0.01604
K2 0.00591 0.00858 -0.01079
Ag1 -0.00055 -0.01924 -0.02177
Ag2 -0.00640 -0.03972 0.00121
Sn1 0.02862 -0.03572 -0.00356
Sn2 0.09401 -0.09015 0.00884
Sn3 -0.09039 0.06993 0.02400
Sn4 0.06356 0.10241 -0.00406
Sn5 -0.01418 0.07077 -0.08910
Sn6 -0.11529 0.01336 0.03147
Sn7 0.10808 0.06424 -0.04589
Sn8 -0.01385 0.10607 0.05330
Sn9 0.05491 -0.11350 -0.00110
Au1 -0.01703 -0.05755 -0.01641
Au2 -0.03870 0.06285 0.03248
Au3 0.00099 0.01765 0.01082
Tl1 0.01431 -0.00139 -0.00375
Tl2 0.00376 0.00354 0.00046

strain yy -1%
b1 3×3×3 -0.66861130 234.88314851 234.21453721
b2 3×3×3 0.68702379 217.64197636 218.32900015
b3 3×3×3 -0.55286609 209.14708119 208.59421510
stress -0.2965 -0.7572 -0.2827 -0.0429 0.0066 0.0161
Cl1 0.00235 0.01416 -0.01829
Cl2 0.02157 -0.10417 -0.04771
Cl3 -0.01738 -0.03179 0.03052
Cl4 -0.05358 -0.05979 0.03068
Cl5 0.01438 -0.00342 -0.01137
Cl6 0.04923 -0.15756 0.04247
Cl7 0.04351 0.02671 0.02721
Cl8 0.01386 0.01715 -0.01696
Cl9 0.00865 -0.01010 0.00790
Cl10 -0.02005 0.00541 -0.02257
Cl11 0.02716 0.20425 0.02043
Cl12 -0.01648 -0.01006 0.00518
Cl13 -0.02062 0.00871 0.02245
Cl14 0.00115 -0.01839 -0.04266
Cl15 -0.05630 0.03304 -0.01169
Cl16 -0.06851 0.08576 -0.02695
Cl17 0.08213 0.02886 0.00733
Cl18 -0.00344 0.01654 0.03017
Cl19 -0.04871 0.19686 0.05163
Cl20 0.05027 -0.03738 -0.02623
Cl21 0.02708 0.02819 0.04636
Cl22 0.02663 0.09832 -0.09222
Cl23 0.01107 -0.05255 0.02958
Cl24 -0.00569 -0.06155 0.00220
Cl25 -0.02257 0.10840 -0.00346
Cl26 0.03045 -0.20323 -0.05513
Cl27 -0.00090 0.03941 -0.00438
K1 0.01124 0.00077 -0.01644
K2 -0.00621 -0.00783 0.01058
Ag1 -0.00042 0.02465 0.02464
Ag2 0.00707 0.04748 -0.00310
Sn1 -0.03120 0.03111 0.00822
Sn2 -0.10356 0.10360 -0.00887
Sn3 0.09851 -0.07632 -0.02924
Sn4 -0.07047 -0.11489 0.00296
Sn5 0.01258 -0.07440 0.09130
Sn6 0.12266 -0.01535 -0.02920
Sn7 -0.11375 -0.06712 0.05032
Sn8 0.01688 -0.11544 -0.05384
Sn9 -0.06149 0.12935 0.00353
Au1 0.02078 0.07053 0.01760
Au2 0.04445 -0.07090 -0.03519
Au3 -0.00375 -0.02399 -0.01352
Tl1 -0.01422 -0.00004 0.00584
Tl2 -0.00438 -0.00302 -0.00007

strain zz +1%
b1 3×3×3 -0.66788433 234.88314851 234.21526418
b2 3×3×3 0.68704119 217.64197636 218.32901755
b3 3×3×3 -0.55015643 209.14708119 208.59692476
stress 0.2653 0.2641 0.6448 -0.0204 -0.0102 0.0127
Cl1 0.01163 0.00176 0.02905
Cl2 0.00082 0.04381 0.03779
Cl3 0.03695 0.04313 -0.11011
Cl4 -0.00024 0.00221 -0.02510
Cl5 -0.04205 -0.02434 0.14936
Cl6 0.00726 0.01967 -0.03658
Cl7 -0.04726 -0.01737 -0.03970
Cl8 -0.05633 -0.04951 0.10586
Cl9 -0.06395 0.00117 -0.05151
Cl10 0.06738 -0.01828 0.15305
Cl11 -0.00304 -0.02546 -0.03432
Cl12 0.07739 -0.00012 -0.06545
Cl13 0.08837 0.03167 -0.10763
Cl14 0.01036 0.07803 0.12918
Cl15 0.01294 -0.00243 0.01181
Cl16 0.01512 -0.00589 0.02296
Cl17 -0.03015 0.00020 -0.01094
Cl18 -0.01955 -0.03911 -0.12388
Cl19 0.00893 -0.02814 -0.01666
Cl20 -0.00743 -0.00437 0.03051
Cl21 -0.06112 -0.06061 -0.11565
Cl22 -0.02225 -0.06049 0.09146
Cl23 -0.01442 -0.00149 -0.02986
Cl24 0.01638 0.04811 -0.07720
Cl25 -0.00228 -0.02474 -0.00037
Cl26 -0.00913 0.03443 0.01675
Cl27 0.05507 -0.03873 0.09010
K1 0.00209 0.00466 -0.00732
K2 0.00171 -0.00368 0.00720
Ag1 -0.01075 -0.00837 -0.00858
Ag2 0.01262 0.01841 -0.00969
Sn1 -0.04467 -0.10425 0.04696
Sn2 0.07629 0.02328 -0.10898
Sn3 0.09152 0.05318 -0.00766
Sn4 -0.11471 0.04235 -0.06283
Sn5 0.01720 -0.04186 -0.10410
Sn6 0.01469 0.00877 0.07197
Sn7 0.09534 0.11099 0.04218
Sn8 -0.00087 0.03648 0.10910
Sn9 -0.13019 -0.03746 0.00160
Au1 -0.05768 0.02635 0.00424
Au2 0.02516 0.03163 0.02076
Au3 -0.00986 -0.04940 -0.00932
Tl1 0.00037 -0.00274 0.00161
Tl2 0.00234 -0.01148 -0.01005

strain zz -1%
b1 3×3×3 -0.67280623 234.88314851 234.21034228
b2 3×3×3 0.68774782 217.64197636 218.32972418
b3 3×3×3 -0.55127020 209.14708119 208.59581099
stress -0.2876 -0.2828 -0.6963 0.0227 0.0125 -0.0143
Cl1 -0.01106 -0.00187 -0.02941
Cl2 -0.00100 -0.04664 -0.03784
Cl3 -0.04070 -0.04613 0.11533
Cl4 0.00081 -0.00192 0.02479
Cl5 0.04776 0.02608 -0.16500
Cl6 -0.00922 -0.01922 0.03933
Cl7 0.04875 0.01798 0.04168
Cl8 0.06185 0.05359 -0.11152
Cl9 0.06943 -0.00053 0.05310
Cl10 -0.07468 0.02045 -0.16636
Cl11 0.00254 0.02649 0.03788
Cl12 -0.08176 0.00009 0.06710
Cl13 -0.09484 -0.03420 0.11449
Cl14 -0.01245 -0.08670 -0.14172
Cl15 -0.01358 0.00239 -0.01150
Cl16 -0.01607 0.00559 -0.02544
Cl17 0.03150 -0.00031 0.01288
Cl18 0.02215 0.04518 0.13785
Cl19 -0.00826 0.02858 0.01657
Cl20 0.00821 0.00505 -0.03157
Cl21 0.06647 0.06577 0.12171
Cl22 0.02314 0.06535 -0.09606
Cl23 0.01418 0.00184 0.02979
Cl24 -0.01948 -0.05155 0.08493
Cl25 0.00157 0.02419 -0.00377
Cl26 0.01023 -0.03665 -0.01674
Cl27 -0.06051 0.04106 -0.09468
K1 -0.00365 -0.00478 0.00875
K2 -0.00265 0.00442 -0.00911
Ag1 0.01257 0.00902 0.00932
Ag2 -0.01426 -0.02047 0.00971
Sn1 0.04788 0.11178 -0.05037
Sn2 -0.08439 -0.02541 0.12356
Sn3 -0.10053 -0.05632 0.00852
Sn4 0.12602 -0.04611 0.07188
Sn5 -0.01844 0.04884 0.11017
Sn6 -0.01861 -0.01263 -0.07783
Sn7 -0.10186 -0.11927 -0.04683
Sn8 0.00303 -0.03464 -0.11475
Sn9 0.14021 0.03969 -0.00221
Au1 0.06548 -0.03034 -0.00456
Au2 -0.02557 -0.03210 -0.02087
Au3 0.01052 0.05010 0.00873
Tl1 0.00057 0.00241 0.00021
Tl2 -0.00131 0.01183 0.00984

strain yz +2%
b1 3×3×3 -0.67657281 234.88314851 234.20657570
b2 3×3×3 0.68936580 217.64197636 218.33134216
b3 3×3×3 -0.55338267 209.14708119 208.59369852
stress -0.0101 0.0629 -0.0571 0.4176 0.0357 -0.0093
Cl1 -0.00247 0.01027 -0.00581
Cl2 -0.02184 0.08844 0.09403
Cl3 -0.05524 -0.07236 0.09999
Cl4 -0.03976 -0.05216 0.00850
Cl5 0.02336 0.03292 -0.04926
Cl6 0.00981 -0.04491 0.00551
Cl7 -0.04436 -0.04671 -0.02148
Cl8 0.05972 0.04469 -0.09068
Cl9 0.04306 -0.01166 0.03058
Cl10 -0.01175 0.03217 -0.04013
Cl11 -0.01665 -0.01570 -0.02764
Cl12 -0.01951 -0.01140 0.00686
Cl13 -0.05948 -0.04428 0.07458
Cl14 0.01339 0.06146 0.13871
Cl15 -0.02409 0.01817 -0.00135
Cl16 -0.03405 0.06663 -0.01124
Cl17 0.07677 0.02142 -0.00150
Cl18 0.00125 -0.06155 -0.06781
Cl19 0.03744 -0.10710 -0.05254
Cl20 -0.02952 0.04183 -0.00247
Cl21 -0.04831 -0.07665 -0.10965
Cl22 0.05708 0.15138 -0.14504
Cl23 0.00067 -0.03445 -0.01331
Cl24 -0.00824 0.02170 0.04530
Cl25 -0.00462 -0.03976 -0.02669
Cl26 -0.01585 0.10187 0.05314
Cl27 -0.04561 0.02675 -0.06916
K1 -0.00235 0.03118 0.00074
K2 0.01163 -0.01152 -0.01082
Ag1 -0.01007 -0.03588 -0.01035
Ag2 0.01958 -0.00052 0.03242
Sn1 0.08936 -0.00380 -0.18128
Sn2 -0.00184 0.02370 0.06090
Sn3 -0.17143 0.04407 0.06085
Sn4 0.06395 -0.01814 0.04899
Sn5 -0.08626 -0.13195 -0.10616
Sn6 0.10383 0.00361 0.01453
Sn7 0.01505 -0.08669 0.21363
Sn8 0.01184 0.06081 0.03261
Sn9 0.16933 0.00159 -0.03951
Au1 -0.00788 -0.01195 0.06601
Au2 -0.00137 0.05486 0.04465
Au3 -0.05064 0.00321 -0.05589
Tl1 -0.00419 -0.00453 -0.00370
Tl2 0.01022 -0.01906 0.01094

strain yz -2%
b1 3×3×3 -0.66406657 234.88314851 234.21908195
b2 3×3×3 0.68533434 217.64197636 218.32731070
b3 3×3×3 -0.54819543 209.14708119 208.59888576
stress -0.0110 -0.0966 0.0290 -0.4176 -0.0347 0.0066
Cl1 0.00190 -0.00926 0.00460
Cl2 0.02462 -0.10427 -0.10154
Cl3 0.04784 0.06689 -0.08930
Cl4 0.04017 0.05027 -0.00807
Cl5 -0.02293 -0.03138 0.04636
Cl6 -0.00931 0.04488 -0.00373
Cl7 0.04806 0.04589 0.02597
Cl8 -0.05524 -0.04144 0.08785
Cl9 -0.04032 0.01288 -0.03020
Cl10 0.00872 -0.03340 0.03819
Cl11 0.01799 0.01648 0.03016
Cl12 0.01945 0.01164 -0.00853
Cl13 0.05548 0.04537 -0.07090
Cl14 -0.01448 -0.06899 -0.15111
Cl15 0.02403 -0.01877 0.00224
Cl16 0.02985 -0.06371 0.00836
Cl17 -0.06998 -0.01983 0.00269
Cl18 -0.00013 0.06267 0.07333
Cl19 -0.03939 0.11791 0.05448
Cl20 0.02974 -0.03948 -0.00237
Cl21 0.05339 0.08387 0.12173
Cl22 -0.05147 -0.13544 0.13157
Cl23 0.00028 0.03335 0.01432
Cl24 0.00721 -0.02664 -0.04360
Cl25 0.00431 0.04261 0.02502
Cl26 0.01802 -0.10964 -0.05427
Cl27 0.04191 -0.02676 0.06775
K1 0.00412 -0.03083 -0.00548
K2 -0.01057 0.01100 0.01029
Ag1 0.01065 0.04036 0.01089
Ag2 -0.02044 -0.00496 -0.03153
Sn1 -0.08474 0.02386 0.17585
Sn2 -0.00146 -0.02568 -0.05950
Sn3 0.16965 -0.05067 -0.05967
Sn4 -0.06510 0.02039 -0.04888
Sn5 0.08186 0.13210 0.11582
Sn6 -0.10254 -0.00428 -0.01479
Sn7 -0.02819 0.06698 -0.20985
Sn8 -0.01217 -0.06366 -0.03160
Sn9 -0.16914 0.00340 0.03731
Au1 0.01414 0.01035 -0.06433
Au2 -0.00286 -0.06207 -0.04976
Au3 0.05308 0.00407 0.05617
Tl1 0.00382 0.00669 0.00451
Tl2 -0.00984 0.01720 -0.00646

strain xz +2%
b1 3×3×3 -0.67498993 234.88314851 234.20815859
b2 3×3×3 0.68335623 217.64197636 218.32533259
b3 3×3×3 -0.54973400 209.14708119 208.59734719
stress 0.0163 -0.0228 -0.0427 0.0370 0.4657 0.0192
Cl1 0.07790 0.00233 0.02154
Cl2 0.03910 -0.02230 -0.00298
Cl3 -0.05494 -0.03583 0.06580
Cl4 -0.02932 -0.02806 0.00601
Cl5 0.04051 0.02061 -0.08300
Cl6 -0.02590 0.00376 0.04186
Cl7 -0.08117 -0.05262 -0.07693
Cl8 0.11920 0.06841 -0.10947
Cl9 -0.12623 0.02132 -0.11482
Cl10 0.08057 0.00151 0.13316
Cl11 0.01804 -0.01439 -0.01388
Cl12 -0.18765 -0.01273 0.14996
Cl13 -0.17928 -0.04968 0.18846
Cl14 0.01283 0.01129 0.01428
Cl15 0.02795 -0.01821 0.00972
Cl16 0.04867 -0.03098 0.02695
Cl17 0.02493 0.03920 -0.02279
Cl18 -0.02822 -0.00301 -0.03331
Cl19 -0.01932 0.04384 0.01959
Cl20 0.04147 -0.03394 -0.01420
Cl21 -0.04817 -0.05316 -0.11446
Cl22 0.02188 0.06117 -0.05069
Cl23 -0.09035 -0.02512 -0.02332
Cl24 -0.02585 -0.02079 0.04684
Cl25 -0.03006 0.00404 -0.00380
Cl26 0.02187 -0.02623 -0.01914
Cl27 0.09547 -0.04608 0.11173
K1 0.00645 -0.00898 0.00032
K2 -0.00724 0.00278 0.01658
Ag1 0.05456 0.01380 -0.04762
Ag2 -0.00789 0.03091 0.01090
Sn1 -0.03620 0.05961 -0.06406
Sn2 0.09726 0.02117 0.12688
Sn3 -0.00478 -0.17067 0.16012
Sn4 0.14388 0.00417 -0.22168
Sn5 -0.02531 -0.06619 0.05384
Sn6 -0.07329 0.10329 0.06363
Sn7 0.02015 0.02911 0.12510
Sn8 0.08562 0.02398 -0.01924
Sn9 0.10042 0.16211 -0.24883
Au1 0.00577 -0.01295 -0.09511
Au2 -0.04669 0.02016 0.02779
Au3 -0.05879 -0.00635 -0.04510
Tl1 0.00133 -0.00584 0.01312
Tl2 0.00081 -0.00442 -0.00977

strain xz -2%
b1 3×3×3 -0.66579597 234.88314851 234.21735254
b2 3×3×3 0.69140324 217.64197636 218.33337959
b3 3×3×3 -0.55160681 209.14708119 208.59547438
stress -0.0563 0.0020 0.0028 -0.0333 -0.4638 -0.0210
Cl1 -0.08287 -0.00176 -0.02594
Cl2 -0.04095 0.02000 0.00201
Cl3 0.05318 0.03179 -0.05954
Cl4 0.03028 0.02744 -0.00366
Cl5 -0.03801 -0.01997 0.07459
Cl6 0.02214 -0.00315 -0.03588
Cl7 0.08876 0.05754 0.07876
Cl8 -0.11127 -0.06225 0.09501
Cl9 0.14268 -0.02297 0.12776
Cl10 -0.08756 0.00071 -0.14790
Cl11 -0.01790 0.01570 0.01497
Cl12 0.16700 0.01284 -0.13623
Cl13 0.16125 0.04370 -0.16902
Cl14 -0.01272 -0.01409 -0.01223
Cl15 -0.02755 0.01848 -0.00917
Cl16 -0.05213 0.03518 -0.02890
Cl17 -0.02260 -0.03838 0.02610
Cl18 0.02919 0.00302 0.03377
Cl19 0.01968 -0.04106 -0.01877
Cl20 -0.03888 0.03458 0.01207
Cl21 0.05133 0.05892 0.11819
Cl22 -0.02055 -0.05705 0.04759
Cl23 0.09598 0.02773 0.02741
Cl24 0.02570 0.01979 -0.04499
Cl25 0.03269 -0.00617 0.00511
Cl26 -0.02161 0.02351 0.01811
Cl27 -0.10895 0.05127 -0.12741
K1 -0.00760 0.00872 0.00276
K2 0.00868 -0.00078 -0.01830
Ag1 -0.05095 -0.01385 0.04132
Ag2 0.00422 -0.03364 -0.00937
Sn1 0.04327 -0.05280 0.06403
Sn2 -0.10514 -0.02638 -0.12008
Sn3 -0.01966 0.16566 -0.16430
Sn4 -0.12330 -0.00469 0.21905
Sn5 0.01678 0.06704 -0.06163
Sn6 0.06771 -0.09969 -0.05066
Sn7 -0.02118 -0.03687 -0.13011
Sn8 -0.09298 -0.02537 0.01646
Sn9 -0.07238 -0.16014 0.24426
Au1 0.00660 0.00195 0.09166
Au2 0.04448 -0.02216 -0.02902
Au3 0.06655 0.00804 0.04622
Tl1 -0.00013 0.00592 -0.01367
Tl2 -0.00127 0.00367 0.00956

strain xy +2%
b1 3×3×3 -0.67662880 234.88314851 234.20651971
b2 3×3×3 0.68102930 217.64197636 218.32300566
b3 3×3×3 -0.55383559 209.14708119 208.59324560
stress 0.0108 -0.0519 0.0171 -0.0092 0.0183 0.5266
Cl1 -0.00302 0.02634 -0.00375
Cl2 0.05398 -0.05411 -0.02309
Cl3 0.04073 0.02945 -0.03749
Cl4 0.09732 0.10180 -0.05052
Cl5 0.01020 -0.03377 0.00953
Cl6 0.06213 -0.11275 0.01136
Cl7 -0.12353 -0.07629 -0.06034
Cl8 -0.02701 -0.02539 0.04204
Cl9 0.02449 -0.02757 0.03504
Cl10 -0.00791 0.03750 -0.00459
Cl11 -0.05954 -0.04805 -0.01009
Cl12 0.00732 0.03488 -0.01573
Cl13 0.03915 0.03540 -0.03384
Cl14 0.01131 0.00735 0.01783
Cl15 -0.15578 0.09351 -0.02469
Cl16 -0.12136 0.13329 -0.03356
Cl17 -0.08339 -0.12625 0.06315
Cl18 -0.00539 0.01104 -0.01272
Cl19 -0.06774 0.11953 0.04632
Cl20 0.12884 -0.09869 -0.05288
Cl21 -0.04026 -0.03822 -0.04864
Cl22 -0.02590 -0.04240 0.06593
Cl23 -0.02953 -0.01396 -0.01035
Cl24 -0.00513 0.00484 -0.00986
Cl25 -0.03597 0.05540 0.00278
Cl26 0.03098 -0.07012 -0.02145
Cl27 -0.07064 -0.00514 -0.04841
K1 -0.00128 -0.02351 0.00446
K2 -0.01082 0.00228 -0.00152
Ag1 0.05114 0.03440 -0.00007
Ag2 0.03237 -0.03697 0.05544
Sn1 -0.06003 0.04163 0.06995
Sn2 0.11286 0.17014 0.02551
Sn3 -0.00036 -0.19642 -0.15233
Sn4 -0.04683 0.11748 0.01760
Sn5 0.20965 -0.01347 -0.08259
Sn6 -0.01813 -0.23367 0.10970
Sn7 -0.15765 0.17898 0.03209
Sn8 0.09556 -0.04605 -0.00133
Sn9 0.09314 0.15062 0.13754
Au1 0.09012 -0.02111 -0.01223
Au2 -0.06943 -0.12670 0.00454
Au3 0.06289 0.02981 -0.01040
Tl1 -0.02553 0.03484 -0.00279
Tl2 -0.00200 0.02004 0.01446

strain xy -2%
b1 3×3×3 -0.66406005 234.88314851 234.21908846
b2 3×3×3 0.69372859 217.64197636 218.33570495
b3 3×3×3 -0.54756574 209.14708119 208.59951545
stress -0.0501 0.0084 -0.0369 0.0067 -0.0219 -0.5313
Cl1 0.00047 -0.02635 0.00217
Cl2 -0.05143 0.04957 0.02083
Cl3 -0.04253 -0.03326 0.03996
Cl4 -0.10920 -0.11306 0.05607
Cl5 -0.00886 0.03226 -0.00987
Cl6 -0.05982 0.10535 -0.01006
Cl7 0.13507 0.08341 0.06693
Cl8 0.03039 0.02643 -0.04561
Cl9 -0.02182 0.02659 -0.03216
Cl10 0.00562 -0.03866 0.00292
Cl11 0.06034 0.05260 0.00988
Cl12 -0.00843 -0.03570 0.01646
Cl13 -0.04287 -0.03463 0.03746
Cl14 -0.00869 -0.00773 -0.01953
Cl15 0.14027 -0.08483 0.02077
Cl16 0.10939 -0.11930 0.02840
Cl17 0.09463 0.13758 -0.06684
Cl18 0.00624 -0.01179 0.01455
Cl19 0.06714 -0.10954 -0.04322
Cl20 -0.11207 0.08954 0.04768
Cl21 0.04204 0.04019 0.05207
Cl22 0.02465 0.04636 -0.07180
Cl23 0.03615 0.01353 0.01278
Cl24 0.00451 -0.00276 0.00896
Cl25 0.03459 -0.05284 -0.00156
Cl26 -0.03050 0.06363 0.02027
Cl27 0.07487 0.01252 0.04700
K1 0.00220 0.02408 -0.00413
K2 0.00987 -0.00442 0.00145
Ag1 -0.05717 -0.04135 -0.00149
Ag2 -0.03431 0.03457 -0.05654
Sn1 0.06035 -0.03987 -0.07048
Sn2 -0.12604 -0.16751 -0.03123
Sn3 0.00408 0.20301 0.15647
Sn4 0.04145 -0.11047 -0.01627
Sn5 -0.20329 -0.00685 0.08956
Sn6 0.04111 0.23223 -0.10728
Sn7 0.14601 -0.17403 -0.02931
Sn8 -0.09943 0.04067 0.00038
Sn9 -0.10559 -0.15904 -0.14424
Au1 -0.09436 0.02503 0.01414
Au2 0.08274 0.12276 -0.00690
Au3 -0.06545 -0.03883 0.01223
Tl1 0.02555 -0.03133 0.00474
Tl2 0.00211 -0.01779 -0.01561
```

A change of one cycle is a polarisation of one electron's charge times that vector over the volume. For the strain yz the phases change by -0.01251, 0.00403, -0.00519 over 4%. Multiplying by the unstrained vectors, dividing by 1304.67 Å³ and by the strain, and taking 1 e/Å² as 16.022 C/m² gives -0.041, 0.019, -0.019 C/m² along x, y and z. Here and below a 3×6 matrix has the polarisation along x, y and z as rows and the strains xx, yy, zz, yz, xz and xy as columns. With the atoms held, and averaged over the symmetry, the piezoelectric tensor e in C/m² is:

```
-0.021  -0.024   0.031  -0.041  -0.024  -0.031
-0.013  -0.004  -0.007   0.019  -0.028  -0.034
-0.035   0.032   0.008  -0.019   0.007  -0.024
```

Real atoms don't stay put. The strain's forces on them, Λ, shift them by Φ⁻¹Λ, where Φ is the force constants, and the Born charges turn those shifts into a polarisation. The shifts, in Å for a strain of 1, are the following for one atom of each site, along x, y and z:

| Site | xx | yy | zz | yz | xz | xy |
| --- | --- | --- | --- | --- | --- | --- |
| Cl1 | -1.29 0.24 1.53 | -2.58 -2.22 2.30 | 0.55 -0.28 0.01 | 0.31 0.53 -1.73 | 1.21 -0.52 -0.91 | 1.37 1.40 -1.19 |
| Cl2 | -3.62 -0.06 -0.80 | -1.54 2.17 -0.37 | 2.05 1.07 -0.25 | -0.26 -0.71 1.28 | 1.10 -0.90 1.92 | 1.69 -1.13 0.78 |
| Cl3 | -1.38 -0.90 0.26 | 0.68 0.41 0.63 | 1.76 -1.24 -3.09 | -2.28 0.54 -0.12 | -3.57 1.17 1.00 | -0.50 1.18 -0.46 |
| Cl4 | 2.88 0.51 -0.91 | -0.17 0.21 -0.64 | -1.04 -1.92 -0.03 | -1.11 1.31 -0.43 | -1.85 2.28 -1.07 | -1.48 2.24 -0.64 |
| Cl5 | 0.98 0.13 0.58 | -0.17 0.51 -0.03 | -1.43 -0.79 -0.13 | -0.51 -1.25 0.36 | 0.26 0.38 -0.75 | -0.39 -1.18 -0.10 |
| Cl6 | 0.59 1.96 0.83 | -1.54 2.60 -0.56 | -0.46 -0.11 -2.20 | -1.15 -1.26 1.26 | 1.28 0.76 0.52 | 1.71 -0.96 0.31 |
| Cl7 | -2.81 1.33 1.06 | 0.51 -1.14 -0.12 | -0.21 0.45 -3.39 | -0.85 -1.70 0.22 | 0.57 0.74 -1.74 | -0.89 -1.27 0.17 |
| Cl8 | 0.20 0.55 0.70 | 0.78 -1.43 0.59 | 0.21 -0.40 2.81 | -0.61 -0.44 -0.77 | 0.84 -0.05 -0.02 | 0.09 -1.04 0.65 |
| Cl9 | -1.65 -1.65 -1.29 | 0.40 -0.07 0.69 | -1.01 -0.47 -0.33 | -0.11 -0.72 0.22 | -2.41 -0.52 -0.65 | -0.28 -1.90 0.42 |
| Cl10 | 1.72 -0.43 0.43 | 0.42 0.74 -0.50 | -1.34 -1.77 2.27 | 1.18 2.06 -0.94 | -0.38 0.51 1.74 | -0.03 2.47 -0.61 |
| Cl11 | -1.84 -0.44 1.84 | 0.55 -0.79 -1.00 | -0.01 0.51 -3.07 | -0.01 0.76 -0.49 | -0.32 -0.39 0.75 | -1.37 0.21 0.84 |
| Cl12 | 1.36 -2.31 -0.05 | 1.08 1.09 0.06 | 1.81 0.03 0.76 | -0.91 0.18 -1.54 | -0.44 -0.62 2.37 | -1.24 0.87 -1.51 |
| Cl13 | 3.10 1.24 -3.85 | 1.04 -2.19 -0.86 | 0.88 0.80 0.47 | -0.50 -0.81 -0.65 | -0.05 0.37 0.88 | -0.28 1.80 -0.56 |
| Cl14 | -0.11 0.69 -0.73 | 0.09 -0.69 -0.35 | 0.72 0.69 0.98 | -0.92 0.06 1.57 | 0.24 0.03 -0.53 | -0.90 0.01 -0.99 |
| Cl15 | 0.52 -2.74 2.59 | 0.08 -0.66 -1.20 | 3.08 0.64 2.08 | -1.33 0.80 -0.83 | 0.72 -1.64 2.30 | -1.03 0.44 -0.48 |
| Cl16 | 3.21 1.16 1.11 | 0.93 -1.63 -0.74 | -2.79 -1.63 1.73 | 3.63 2.07 -1.45 | 2.02 2.72 0.98 | -0.58 2.44 0.22 |
| Cl17 | -2.22 1.19 0.51 | -1.20 -0.03 -1.09 | 2.82 0.55 -3.84 | -0.88 -0.66 1.18 | 0.52 -0.19 -1.20 | -0.76 -1.92 -0.25 |
| Cl18 | 2.17 0.01 -0.39 | 0.84 -0.65 -1.99 | -1.28 -0.90 -3.41 | 0.91 -1.78 -0.58 | -1.04 -0.18 0.28 | -0.41 0.15 -0.60 |
| Cl19 | -0.13 -0.73 -0.28 | 0.40 -3.07 -0.65 | -0.45 0.11 -0.35 | -0.05 -0.82 -0.37 | -1.70 -0.55 -0.27 | -1.68 -1.64 0.08 |
| Cl20 | -4.32 -2.76 0.58 | -0.33 0.88 3.83 | -0.71 -0.42 2.49 | -0.21 0.00 -0.22 | -0.43 -2.23 -3.18 | -1.08 -2.20 -1.15 |
| Cl21 | -1.64 -1.78 -0.40 | -5.15 1.58 -0.43 | -1.28 -2.70 3.18 | -0.32 -0.83 -1.12 | 2.66 -2.92 -1.03 | -0.42 -2.79 0.98 |
| Cl22 | -1.81 -2.45 -0.48 | -0.21 -2.97 -0.43 | 0.50 0.64 6.45 | -0.26 0.80 -1.42 | 0.30 0.48 0.08 | -0.53 0.96 2.07 |
| Cl23 | -2.28 0.79 -3.19 | 0.35 -0.04 -0.46 | 0.86 -0.41 -0.63 | 0.33 -0.14 0.40 | -1.95 0.72 -1.43 | 0.78 -0.47 0.92 |
| Cl24 | 2.38 2.52 2.98 | 0.61 3.55 3.12 | -1.04 1.27 -1.58 | 1.61 0.93 3.34 | -0.23 -0.78 0.16 | 1.13 0.11 1.23 |
| Cl25 | -3.14 -0.63 0.11 | -0.23 -0.53 0.47 | 1.05 1.25 0.15 | -0.66 -0.62 0.54 | -1.54 -0.23 0.93 | -0.07 -0.62 0.56 |
| Cl26 | 3.08 0.45 -1.72 | 5.32 4.48 0.08 | -0.26 0.18 1.59 | 1.94 2.79 0.27 | 0.47 0.29 -0.72 | -0.06 1.10 -0.10 |
| Cl27 | 3.66 -0.20 -2.92 | 1.92 -1.17 0.19 | -0.36 -1.23 2.25 | -0.24 1.32 -0.74 | 0.62 0.12 0.70 | 0.11 2.19 -0.20 |
| K1 | 1.63 0.65 0.87 | -0.57 -1.00 1.39 | -1.88 3.11 0.63 | 1.04 -0.33 0.54 | -0.18 0.64 -1.42 | -0.44 -2.33 0.47 |
| K2 | -0.34 0.15 0.46 | 1.12 -0.43 -0.16 | 0.51 0.17 1.38 | -0.23 -0.87 -1.81 | -1.03 0.55 1.05 | -1.86 1.48 0.90 |
| Ag1 | 0.76 4.04 1.40 | -0.57 3.01 0.15 | -2.60 1.39 -2.48 | 0.84 0.34 2.45 | 2.17 -0.73 -0.07 | 4.70 -0.34 1.78 |
| Ag2 | -0.11 1.62 1.59 | -3.93 -0.93 2.83 | 2.03 -0.79 -1.18 | 3.15 -0.46 -0.57 | 1.12 0.96 -0.75 | 3.38 -1.21 -0.51 |
| Sn1 | -2.93 -0.90 -0.11 | -2.43 -0.12 -0.21 | 0.68 0.33 -0.79 | 0.24 -0.53 -0.96 | -0.41 0.00 0.75 | 1.58 -0.09 0.10 |
| Sn2 | -0.54 1.32 0.09 | -0.25 0.90 0.00 | -0.29 -0.03 -1.80 | -0.92 -1.10 0.64 | 0.72 0.47 0.05 | 0.10 -0.86 -0.17 |
| Sn3 | 0.29 -0.23 -0.61 | 0.77 -1.12 0.55 | -0.54 -0.07 0.82 | -0.49 -0.40 0.29 | -1.18 -0.65 -0.41 | 0.03 -1.72 -0.20 |
| Sn4 | 0.12 -0.42 0.69 | 0.70 1.33 -0.69 | 0.01 0.14 -0.21 | 0.18 0.95 -0.14 | -0.51 -0.29 0.55 | -0.52 0.86 -0.57 |
| Sn5 | 0.83 -0.35 -0.26 | 0.11 0.49 -1.50 | 4.01 1.17 -1.97 | -2.27 -0.59 1.03 | 1.25 -1.09 -0.38 | -0.46 -0.84 -0.72 |
| Sn6 | 1.66 0.45 -0.52 | -0.31 -1.73 -1.53 | -1.94 -1.51 -1.04 | 1.15 -0.52 -0.27 | 0.01 1.28 0.01 | -1.14 0.23 -0.45 |
| Sn7 | -2.02 -1.82 -0.06 | -1.53 -0.67 -0.32 | -0.57 -0.57 3.65 | 0.03 -0.07 -0.74 | 0.70 -0.73 -0.49 | -0.64 -0.08 0.21 |
| Sn8 | -1.86 0.44 1.49 | -0.90 1.23 2.50 | 0.03 1.02 0.91 | -0.07 0.01 2.07 | -1.08 0.30 -1.07 | 1.41 -0.96 1.01 |
| Sn9 | 3.02 0.60 -2.78 | 2.01 1.00 1.27 | -0.46 0.29 0.65 | -0.09 1.74 -0.10 | 0.29 0.28 -0.43 | 0.20 1.42 0.17 |
| Au1 | -0.22 -1.17 -0.80 | -1.42 -2.62 -2.44 | -1.94 1.09 -0.32 | 0.43 -0.82 0.12 | 0.27 0.04 -0.56 | 0.04 -0.06 0.11 |
| Au2 | 0.99 0.71 -1.10 | 0.00 2.71 0.32 | 0.19 0.15 -0.41 | -0.36 1.02 0.86 | -0.12 -0.22 0.02 | -0.07 0.14 -0.15 |
| Au3 | -1.05 1.23 -0.86 | 0.71 1.24 -0.50 | -0.04 0.17 -1.46 | -0.47 -0.12 0.86 | -0.97 -0.55 -0.20 | 0.13 -0.38 -0.99 |
| Tl1 | -1.32 -2.43 0.67 | -0.08 -1.59 -0.62 | 1.93 0.49 0.15 | -1.20 -0.41 -0.53 | 0.47 -0.79 1.21 | 0.30 2.48 -2.00 |
| Tl2 | 3.50 0.41 1.73 | 3.67 -0.66 -1.60 | -1.75 -0.51 -1.47 | 2.28 -0.23 -0.98 | 1.59 1.69 1.06 | 0.39 1.85 0.63 |

They add this to e, in C/m²:

```
 0.055  -0.042  -0.099   0.138   0.071   0.212
 0.134   0.021   0.131  -0.082   0.093   0.025
 0.070  -0.035  -0.079   0.052  -0.071   0.032
```

So the whole tensor is:

```
 0.034  -0.067  -0.068   0.097   0.046   0.181
 0.121   0.017   0.124  -0.063   0.065  -0.009
 0.034  -0.003  -0.070   0.033  -0.063   0.009
```

Its largest entry has a size of 0.18 ± 0.01 C/m². Worked out again, it changes by 0.003 with every frequency raised by 0.41%, as the tests moved the first frozen mode, with its noise added in quadrature.

The same shifts lower the elastic constants by ΛᵀΦ⁻¹Λ/V, from a mean of 69.1 GPa for C₁₁, C₂₂ and C₃₃ with the atoms held to 21.8. At zero field, in GPa, they are:

```
25.1  12.7  11.5   0.9   0.1   1.0
12.7  21.4  11.0  -0.7   0.4   0.2
11.5  11.0  18.9  -0.3  -0.3   0.0
 0.9  -0.7  -0.3   5.7  -0.7  -0.7
 0.1   0.4  -0.3  -0.7   5.0   0.6
 1.0   0.2   0.0  -0.7   0.6   5.7
```

The response to a stress is d = e C⁻¹, in pC/N:

```
  1.78   -2.43   -2.88   21.34    7.85   33.09
  5.58   -6.71    7.05  -11.55   12.83   -5.21
  3.45    1.76   -6.96    3.83  -12.99    2.79
```

Over all directions, the largest longitudinal coefficient, the charge on two faces for a force across them, is 20.6 ± 1.0 pC/N, along (-0.57, 0.56, -0.60). Worked out again, it changes by 0.94 with every frequency raised by 0.41%, as the tests moved the first frozen mode, with its noise added in quadrature; by 0.03 with the Born charges raised by the program's estimate of their error. In quadrature those give 0.94. The strained cells' mesh, cutoff and step weren't tested, and aren't in these error bars. In Kelvin's form, which doubles the shear constants, the lowest eigenvalue of the elastic constants is 8.5 GPa.

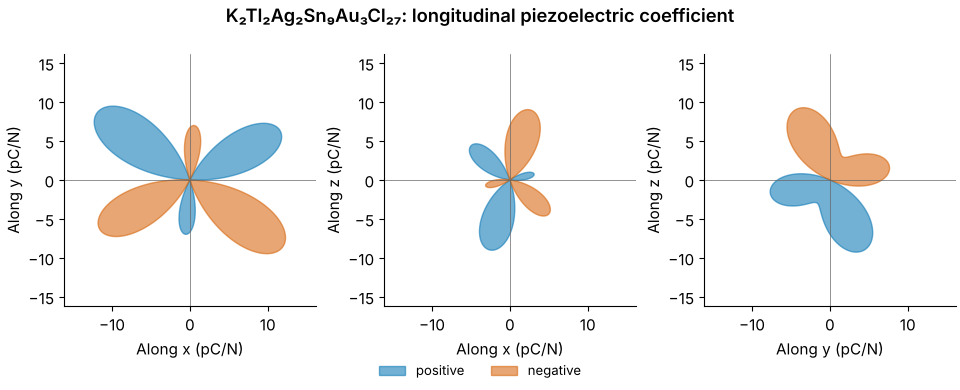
The longitudinal piezoelectric coefficient of polymorph S6 of K2Tl2Ag2Sn9Au3Cl27 in the three Cartesian planes. The distance from the centre is its size along that direction, and the colour its sign. A plane that looks empty has almost none.

## Polarisation

The point group 1 is polar. A polarisation has a meaning only against a non-polar reference, and no centrosymmetric arrangement was found in this cell, so none is given.

## Second harmonics

Third-order perturbation theory in r²SCAN gives the electrons' static second-order susceptibility, half of which is the second-harmonic tensor. In pm/V, with the harmonic's polarisation as rows and the pump's pairs xx, yy, zz, yz, xz and xy as columns, it returned the susceptibility:

```
-0.2743   1.1897   0.7480   1.0794   2.5870  -2.1690
-2.1690  -4.0917   0.0304   0.3794   1.0794   1.1897
 2.5870   0.3794  -0.3045   0.0304   0.7480   1.0794
```

Halved and averaged over the symmetry, that is:

```
-0.137   0.595   0.374   0.540   1.294  -1.085
-1.085  -2.046   0.015   0.190   0.540   0.595
 1.294   0.190  -0.152   0.015   0.374   0.540
```

The largest static second-harmonic coefficient is d₂₂ = -2.0459 ± 0.0014 pm/V, and the root mean square for a powder is 1.63. That error bar is the program's own estimate, and leaves out the cutoff and the relaxation's tolerance, which can matter more. These are the limits at long wavelength. The indices' dispersion, which decides whether the phases can be matched, isn't included.

The error bars are numerical, and rounded up. They leave out the functional's own error, which is usually the larger, and all effects of temperature.

These are this log's own runs. The modes and the unstrained crystal's tensors are from those of the earlier logs, whose wall times name their builds.

```
Our DFT code, r²SCAN+rVV10, the stress and forces of a strained cell: 45 atoms (P1 at rest), 3×3×3 k-points, 500 eV, 34 s (median of 12 runs) on one NVIDIA H100 GPU
```

## Limits

All values are at 0 K, for a single domain.
